# Isotope shifts of the vibrations: RbMg2Tl4HgI10, polymorph F1

The nominal charges in RbMg2Tl4HgI10 are Rb +1, Mg +2, Tl +1, Hg +1 and I -1.

## Ordering F1-1 (P2)

It stands for 72% of the polymorph at 300 K. Its modes are its own, so what follows isn't averaged with other orderings.

The modes are from r²SCAN+rVV10, in our DFT code.

Changing an isotope changes the masses and leaves the force constants alone, so the shifts show which atoms each line belongs to. The dynamical matrix was built again from the force constants that were calculated for the vibrations at Γ, with each of the elements below in turn given another mass, and modes were paired by the overlap of their eigenvectors. A star marks a pair whose squared overlap is under 0.7, where the new mass mixes neighbouring modes and the shift means little. The masses are physical constants.

| Element | Usual mass (amu) | Substituted mass (amu) |
| --- | --- | --- |
| Mg | 24.305 | 25.983 |
| Rb | 85.468 | 86.909 |

| cm⁻¹ | Symmetry | Mg's share (%), and shift with ²⁶Mg (cm⁻¹) | Rb's share (%), and shift with ⁸⁷Rb (cm⁻¹) |
| --- | --- | --- | --- |
| 16.4 | B | 0, 0.00 | 5, -0.01 |
| 18.6 | B | 0, 0.00 | 1, 0.00 |
| 20.9 | B | 0, 0.00 | 1, 0.00 |
| 21.8 | B | 0, 0.00 | 17, -0.03 |
| 21.8 | A | 3, -0.02 | 0, 0.00 |
| 23.6 | B | 0, 0.00 | 5, -0.01 |
| 25.6 | B | 1, -0.01 | 5, -0.01 |
| 26.3 | A | 0, 0.00 | 2, 0.00 |
| 26.4 | B | 2, -0.02 | 3, -0.01 |
| 27.1 | B | 1, -0.01 | 7, -0.02 |
| 27.1 | A | 1, -0.01 | 0, 0.00 |
| 27.5 | A | 2, -0.02 | 0, 0.00 |
| 28.6 | A | 3, -0.03 | 0, 0.00 |
| 28.8 | B | 1, -0.01 | 2, -0.01 |
| 29.3 | B | 1, -0.01 | 17, -0.04 |
| 30.5 | B | 1, -0.01 | 3, -0.01 |
| 30.9 | B | 1, -0.01 | 8, -0.02 |
| 31.2 | A | 2, -0.02 | 0, 0.00 |
| 32.1 | B | 0, 0.00 | 1, 0.00 |
| 32.9 | A | 0, 0.00 | 2, -0.01 |
| 33.0 | B | 1, -0.01 | 6, -0.02 |
| 34.4 | A | 2, -0.02 | 1, 0.00 |
| 34.6 | B | 0, 0.00 | 7, -0.02 |
| 35.3 | A | 0, 0.00 | 0, 0.00 |
| 35.5 | B | 0, -0.01 | 10, -0.03 |
| 36.6 | A | 0, 0.00 | 2, -0.01 |
| 36.8 | B | 1, -0.01 | 2, -0.01 |
| 37.3 | B | 2, -0.02 | 5, -0.02 |
| 38.0 | B | 1, -0.02 | 4, -0.01 |
| 39.1 | A | 2, -0.03 | 12, -0.04 |
| 39.7 | A | 0, 0.00 | 2, -0.01 |
| 40.2 | B | 1, -0.01 | 2, -0.01 |
| 40.6 | A | 2, -0.03 | 4, -0.01 |
| 40.8 | B | 1, -0.01 | 3, -0.01 |
| 42.1 | B | 1, -0.01 | 8, -0.03 |
| 43.1 | A | 1, -0.01 | 2, -0.01 |
| 43.5 | B | 2, -0.03 | 7, -0.03 |
| 43.9 | A | 1, -0.01 | 2, -0.01 |
| 45.0 | B | 1, -0.02 | 4, -0.02 |
| 45.2 | A | 1, -0.01 | 1, 0.00 |
| 45.4 | A | 5, -0.07 | 0, 0.00 |
| 46.4 | B | 1, -0.02 | 9, -0.03 |
| 46.4 | A | 2, -0.03 | 1, 0.00 |
| 47.1 | B | 1, -0.01 | 7, -0.03 |
| 47.3 | A | 0, 0.00 | 2, -0.01 |
| 49.5 | B | 0, -0.01 | 7, -0.03 |
| 49.7 | A | 3, -0.05 | 0, 0.00 |
| 49.9 | B | 1, -0.01 | 8, -0.03 |
| 50.2 | B | 1, -0.02 | 1, 0.00 |
| 51.7 | A | 3, -0.06 | 1, -0.01 |
| 51.8 | B | 2, -0.04 | 5, -0.02 |
| 52.8 | A | 1, -0.02 | 0, 0.00 |
| 53.1 | B | 1, -0.01 | 19, -0.09 |
| 53.5 | A | 1, -0.02 | 4, -0.02 |
| 54.1 | B | 0, 0.00 | 2, -0.01 |
| 54.7 | A | 1, -0.02 | 1, 0.00 |
| 55.8 | A | 3, -0.07 | 0, 0.00 |
| 56.8 | B | 2, -0.03 | 23, -0.11 |
| 58.2 | B | 2, -0.04 | 18, -0.09 |
| 60.3 | A | 2, -0.03 | 3, -0.02 |
| 61.1 | A | 0, 0.00 | 50, -0.25 |
| 61.5 | B | 2, -0.04 | 17, -0.09 |
| 62.3 | A | 1, -0.02 | 1, -0.01 |
| 62.4 | B | 2, -0.05 | 4, -0.02 |
| 63.3 | A | 3, -0.06 | 9, -0.04 |
| 63.7 | B | 3, -0.08 | 17, -0.10 |
| 65.5 | B | 2, -0.05 | 2, -0.01 |
| 66.3 | A | 1, -0.03 | 24, -0.13 |
| 66.6 | B | 3, -0.07 | 42, -0.23 |
| 67.8 | A | 3, -0.06 | 6, -0.03 |
| 68.4 | B | 5, -0.13 | 2, -0.01 |
| 69.0 | B | 3, -0.07 | 19, -0.12 |
| 69.6 | B | 4, -0.09 | 15, -0.09 |
| 70.2 | A | 3, -0.08 | 0, 0.00 |
| 70.3 | B | 1, -0.02 | 28, -0.14 |
| 70.6 | A | 2, -0.05 | 3, -0.02 |
| 72.1 | A | 3, -0.07 | 4, -0.03 |
| 72.8 | B | 5, -0.13 | 3, -0.02 |
| 73.4 | A | 2, -0.05 | 4, -0.03 |
| 74.3 | A | 2, -0.06 | 0, 0.00 |
| 75.0 | B | 2, -0.05 | 11, -0.07 |
| 75.6 | A | 2, -0.05 | 2, -0.01 |
| 77.3 | A | 2, -0.06 | 4, -0.03 |
| 78.8 | A | 1, -0.02 | 37, -0.23 |
| 81.1 | B | 2, -0.05 | 2, -0.02 |
| 84.4 | A | 1, -0.03 | 6, -0.04 |
| 100.4 | A | 0, 0.00 | 0, 0.00 |
| 115.8 | A | 0, 0.00 | 0, 0.00 |
| 115.9 | B | 0, 0.00 | 0, 0.00 |
| 119.0 | B | 0, 0.00 | 0, 0.00 |
| 119.5 | A | 0, 0.00 | 0, 0.00 |
| 139.4 | B | 0, -0.01 | 0, 0.00 |
| 192.5 | A | 0, -0.01 | 0, 0.00 |
| 228.9 | B | 87, -6.50 | 0, 0.00 |
| 230.6 | A | 87, -6.54 | 0, 0.00 |
| 231.3 | B | 87, -6.59 | 0, 0.00 |
| 236.7 | A | 88, -6.78 | 0, 0.00 |
| 247.6 | B | 88, -7.16 | 0, 0.00 |
| 249.8 | A | 88, -7.22 | 0, 0.00 |
| 253.1 | B | 88, -7.29 | 0, 0.00 |
| 257.8 | A | 89, -7.48 | 0, 0.00 |
| 278.1 | A | 90, -8.19 | 0, 0.00 |
| 278.5 | B | 90, -8.23 | 0, 0.00 |
| 284.0 | A | 90, -8.35 | 0, 0.00 |
| 284.2 | B | 90, -8.39 | 0, 0.00 |

For a small change of mass, or a mode that the element dominates, and unless the mode mixes with a near one of its own symmetry, a shift is close to ω[√(1 − s(1 − m/m′)) − 1], where m and m′ are the two masses and s is the element's share of the kinetic energy. That is exact for a diatomic molecule, and for any mode to first order in the change of mass. For the mode at 284 cm⁻¹ (B) with ²⁶Mg that is 284.2 × [√(1 − 0.901 × 0.0646) − 1] = -8.39 cm⁻¹, against -8.39 from the whole matrix. The shifts are harmonic, and leave out the change of volume and the disorder of a mixture of isotopes.

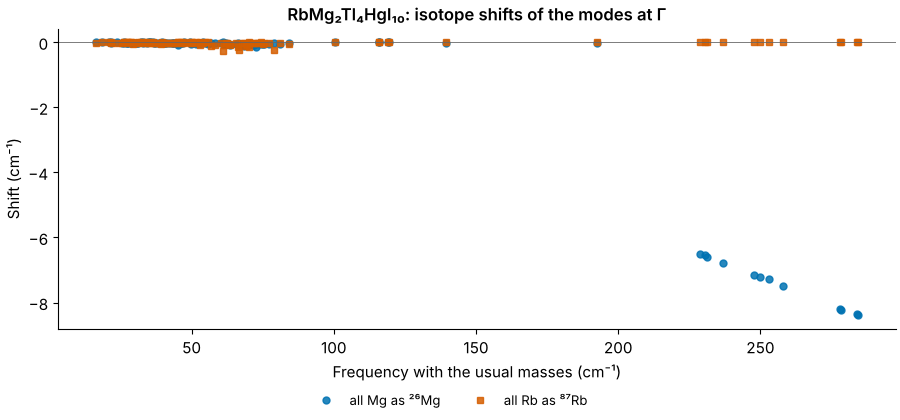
How far each real mode at Γ of ordering F1-1 (P2) moves when all atoms of one element are given another isotope's mass.

## Ordering F1-2 (P1)

It stands for 27% of the polymorph at 300 K. Its modes are its own, so what follows isn't averaged with other orderings.

The modes are from r²SCAN+rVV10, in our DFT code. The mode at 6.8i cm⁻¹ (A) is imaginary by more than its noise of 0.6 cm⁻¹. The energy falls along an imaginary mode, so by these force constants the relaxed structure is a saddle point and not a minimum. A harmonic calculation doesn't tell how far the atoms would move, or whether thermal or zero-point motion would keep this structure on average. There is no test on a finer k-mesh or at a higher cutoff of the mode at 6.8i cm⁻¹ (A). Such modes are left out below.

Changing an isotope changes the masses and leaves the force constants alone, so the shifts show which atoms each line belongs to. The dynamical matrix was built again from the force constants that were calculated for the vibrations at Γ, with each of the elements below in turn given another mass, and modes were paired by the overlap of their eigenvectors. A star marks a pair whose squared overlap is under 0.7, where the new mass mixes neighbouring modes and the shift means little. The masses are physical constants.

| Element | Usual mass (amu) | Substituted mass (amu) |
| --- | --- | --- |
| Mg | 24.305 | 25.983 |
| Rb | 85.468 | 86.909 |

| cm⁻¹ | Symmetry | Mg's share (%), and shift with ²⁶Mg (cm⁻¹) | Rb's share (%), and shift with ⁸⁷Rb (cm⁻¹) |
| --- | --- | --- | --- |
| 18.8 | A | 0, 0.00 | 1, 0.00 |
| 19.9 | A | 0, 0.00 | 1, 0.00 |
| 21.0 | A | 3, -0.02 | 0, 0.00 |
| 23.8 | A | 0, 0.00 | 3, -0.01 |
| 24.3 | A | 0, 0.00 | 4, -0.01 |
| 25.6 | A | 0, 0.00 | 1, 0.00 |
| 26.8 | A | 0, 0.00 | 0, 0.00 |
| 27.0 | A | 1, -0.01 | 11, -0.03 |
| 27.4 | A | 1, -0.01 | 1, 0.00 |
| 27.6 | A | 0, 0.00 | 1, 0.00 |
| 27.9 | A | 1, -0.01 | 10, -0.02 |
| 28.0 | A | 3, -0.02 | 1, 0.00 |
| 28.6 | A | 2, -0.02 | 10, -0.02 |
| 28.9 | A | 1, -0.01 | 2, 0.00 |
| 31.1 | A | 1, -0.02 | 1, 0.00 |
| 31.5 | A | 1, -0.02 | 0, 0.00 |
| 32.1 | A | 1, -0.01 | 16, -0.04 |
| 32.4 | A | 2, -0.02 | 3, -0.01 |
| 32.5 | A | 1, -0.01 | 2, -0.01 |
| 32.7 | A | 0, 0.00 | 2, 0.00 |
| 34.5 | A | 0, 0.00 | 0, 0.00 |
| 35.2 | A | 0, 0.00 | 2, 0.00 |
| 35.4 | A | 1, -0.02 | 2, -0.01 |
| 36.1 | A | 1, -0.01 | 8, -0.02 |
| 36.4 | A | 1, -0.01 | 3, -0.01 |
| 36.8 | A | 1, -0.01 | 8, -0.02 |
| 38.6 | A | 2, -0.02 | 5, -0.02 |
| 39.3 | A | 1, -0.01 | 2, -0.01 |
| 39.8 | A | 0, 0.00 | 5, -0.02 |
| 40.1 | A | 0, 0.00 | 2, -0.01 |
| 40.2 | A | 2, -0.03 | 5, -0.02 |
| 40.6 | A | 2, -0.03 | 3, -0.01 |
| 41.4 | A | 1, -0.01 | 12, -0.04 |
| 42.8 | A | 1, -0.01 | 7, -0.03 |
| 43.4 | A | 1, -0.02 | 3, -0.01 |
| 43.8 | A | 1, -0.02 | 1, 0.00 |
| 43.9 | A | 0, 0.00 | 0, 0.00 |
| 44.4 | A | 1, -0.02 | 1, 0.00 |
| 44.7 | A | 2, -0.03 | 1, 0.00 |
| 45.5 | A | 1, -0.02 | 1, 0.00 |
| 45.9 | A | 3, -0.05 | 2, -0.01 |
| 46.2 | A | 1, -0.01 | 6, -0.03 |
| 46.9 | A | 1, -0.02 | 2, -0.01 |
| 48.3 | A | 1, -0.01 | 10, -0.04 |
| 49.2 | A | 1, -0.02 | 20, -0.08 |
| 50.2 | A | 3, -0.05 | 1, -0.01 |
| 50.8 | A | 1, -0.01 | 17, -0.07 |
| 51.0 | A | 3, -0.05 | 5, -0.02 |
| 51.0 | A | 1, -0.01 | 2, -0.01 |
| 51.6 | A | 1, -0.01 | 2, -0.01 |
| 52.1 | A | 1, -0.02 | 14, -0.06 |
| 52.3 | A | 1, -0.02 | 1, 0.00 |
| 53.5 | A | 0, -0.01 | 2, -0.01 |
| 53.8 | A | 1, -0.02 | 1, -0.01 |
| 54.5 | A | 1, -0.03 | 1, 0.00 |
| 56.3 | A | 4, -0.08 | 0, 0.00 |
| 57.3 | A | 3, -0.05 | 19, -0.10 |
| 58.7 | A | 3, -0.06 | 22, -0.11 |
| 59.6 | A | 1, -0.02 | 48, -0.24 |
| 60.2 | A | 2, -0.04 | 2, -0.01 |
| 61.6 | A | 1, -0.03 | 26, -0.13 |
| 62.1 | A | 0, -0.01 | 0, 0.00 |
| 62.7 | A | 1, -0.02 | 20, -0.04* |
| 62.8 | A | 0, -0.01 | 36, -0.27* |
| 63.2 | A | 2, -0.05 | 11, -0.04 |
| 64.2 | A | 4, -0.09 | 6, -0.03 |
| 65.9 | A | 2, -0.04 | 12, -0.06 |
| 67.2 | A | 2, -0.05 | 11, -0.06 |
| 67.9 | A | 3, -0.08 | 8, -0.05 |
| 68.2 | A | 2, -0.04 | 10, -0.06 |
| 68.5 | A | 6, -0.14 | 3, -0.01 |
| 69.2 | A | 2, -0.03 | 29, -0.17 |
| 69.3 | A | 5, -0.13 | 4, -0.02 |
| 71.4 | A | 3, -0.06 | 2, -0.01 |
| 71.8 | A | 2, -0.05 | 9, -0.05 |
| 73.1 | A | 5, -0.13 | 4, -0.03 |
| 73.2 | A | 2, -0.05 | 7, -0.04 |
| 73.5 | A | 3, -0.07 | 5, -0.03 |
| 73.8 | A | 3, -0.07 | 1, -0.01 |
| 74.3 | A | 3, -0.08 | 0, 0.00 |
| 75.2 | A | 1, -0.02 | 42, -0.25 |
| 77.3 | A | 2, -0.06 | 4, -0.03 |
| 78.9 | A | 1, -0.03 | 15, -0.10 |
| 82.8 | A | 1, -0.04 | 2, -0.01 |
| 86.6 | A | 1, -0.03 | 6, -0.04 |
| 98.5 | A | 0, 0.00 | 0, 0.00 |
| 116.1 | A | 0, 0.00 | 0, 0.00 |
| 116.2 | A | 0, 0.00 | 0, 0.00 |
| 118.9 | A | 0, 0.00 | 0, 0.00 |
| 119.4 | A | 0, 0.00 | 0, 0.00 |
| 135.9 | A | 0, -0.01 | 0, 0.00 |
| 189.6 | A | 0, -0.01 | 0, 0.00 |
| 229.2 | A | 87, -6.51 | 0, 0.00 |
| 231.1 | A | 87, -6.55 | 0, 0.00 |
| 231.6 | A | 87, -6.60 | 0, 0.00 |
| 237.2 | A | 88, -6.80 | 0, 0.00 |
| 248.7 | A | 88, -7.19 | 0, 0.00 |
| 251.1 | A | 88, -7.25 | 0, 0.00 |
| 254.0 | A | 88, -7.33 | 0, 0.00 |
| 258.9 | A | 89, -7.52 | 0, 0.00 |
| 277.1 | A | 90, -8.16 | 0, 0.00 |
| 277.5 | A | 90, -8.20 | 0, 0.00 |
| 283.5 | A | 90, -8.35 | 0, 0.00 |
| 283.9 | A | 90, -8.38 | 0, 0.00 |

For a small change of mass, or a mode that the element dominates, and unless the mode mixes with a near one of its own symmetry, a shift is close to ω[√(1 − s(1 − m/m′)) − 1], where m and m′ are the two masses and s is the element's share of the kinetic energy. That is exact for a diatomic molecule, and for any mode to first order in the change of mass. For the mode at 284 cm⁻¹ (A) with ²⁶Mg that is 283.9 × [√(1 − 0.901 × 0.0646) − 1] = -8.38 cm⁻¹, against -8.38 from the whole matrix. The shifts are harmonic, and leave out the change of volume and the disorder of a mixture of isotopes.

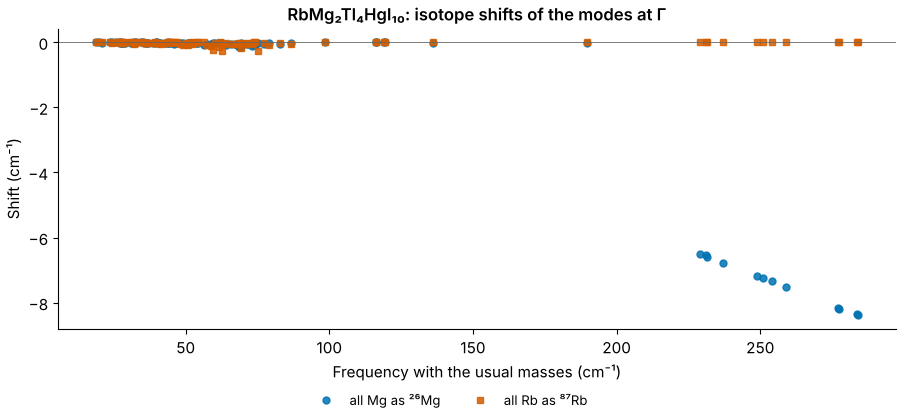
How far each real mode at Γ of ordering F1-2 (P1) moves when all atoms of one element are given another isotope's mass.
